# Fermi surface and conduction: Er3Bi8Sb, polymorph F1

The bands are VASP's, in r²SCAN, with a Hubbard U where the polymorph has one.

Er3Bi8Sb is treated as an alloy, with no charges.

## Fermi surface and conduction of Er3Bi8Sb (F1)

The values are those of state F1-1, which stands for 81% of the polymorph at 300 K. The other orderings are left out.

The cell, in Å, is the one relaxed in r²SCAN+rVV10, with 24 atoms. Tensors are in its Cartesian frame.

```
    0.0000     4.2511     0.0000
   -1.2635     0.0000    10.3084
   16.8505    -2.1255    -0.0395
```

The density was found in r²SCAN without spin polarisation or U, in VASP, with plane waves to 500 eV on an 8×3×8 mesh. The levels were then calculated on a 16×8×16 mesh, at 554 distinct points, and BoltzTraP2's Fourier series carried them to a 125×49×33 one. All that took 7602 s on 60 CPUs (AMD EPYC). These are the levels of the 8 bands that come nearest to the Fermi level, in eV from VASP's value of it, at the 120 points where one is nearest.

| k | Band 174 | Band 175 | Band 176 | Band 177 | Band 178 | Band 179 | Band 180 | Band 181 |
| --- | --- | --- | --- | --- | --- | --- | --- | --- |
| (0.062, −0.125, 0.125) | −0.309 | −0.172 | 0.000 | 0.085 | 0.327 | 0.365 | 0.713 | 0.805 |
| (0.125, 0.375, 0.062) | −0.680 | −0.468 | −0.373 | −0.287 | 0.001 | 0.303 | 0.713 | 0.788 |
| (0.125, 0.125, 0.438) | −0.431 | −0.323 | −0.125 | −0.052 | −0.001 | 0.546 | 0.767 | 0.852 |
| (0.438, 0, 0) | −1.099 | −1.017 | −0.775 | −0.596 | −0.438 | −0.327 | 0.002 | 0.220 |
| (0.125, 0.125, 0) | −0.394 | −0.318 | −0.092 | −0.002 | 0.130 | 0.546 | 0.699 | 0.904 |
| (0.125, 0, 0.062) | −0.344 | −0.268 | 0.002 | 0.024 | 0.157 | 0.631 | 0.692 | 0.956 |
| (0.125, 0.25, 0.125) | −0.513 | −0.433 | −0.342 | −0.144 | −0.002 | 0.381 | 0.707 | 0.869 |
| (0, −0.375, 0.125) | −0.417 | −0.307 | −0.194 | 0.002 | 0.346 | 0.693 | 0.708 | 0.873 |
| (0.125, −0.125, 0.188) | −0.367 | −0.194 | −0.119 | −0.002 | 0.088 | 0.549 | 0.662 | 0.912 |
| (0, 0.125, 0.25) | −0.273 | −0.251 | 0.002 | 0.257 | 0.388 | 0.579 | 0.651 | 0.765 |
| (0.125, 0.125, 0.312) | −0.419 | −0.260 | −0.216 | −0.051 | 0.002 | 0.545 | 0.766 | 0.873 |
| (0.062, −0.125, 0.062) | −0.328 | −0.134 | −0.003 | 0.042 | 0.335 | 0.402 | 0.707 | 0.794 |
| (0.375, −0.375, 0.25) | −1.109 | −0.960 | −0.845 | −0.618 | −0.470 | −0.003 | 0.526 | 0.721 |
| (0, −0.125, 0.375) | −0.311 | −0.256 | 0.003 | 0.289 | 0.449 | 0.526 | 0.661 | 0.697 |
| (0.375, 0.375, 0.062) | −1.107 | −0.772 | −0.723 | −0.440 | −0.312 | 0.004 | 0.526 | 0.686 |
| (0.125, −0.25, 0.375) | −0.462 | −0.359 | −0.203 | −0.100 | −0.004 | 0.337 | 0.633 | 0.859 |
| (0, 0.125, 0.5) | −0.285 | −0.251 | −0.004 | 0.353 | 0.448 | 0.516 | 0.696 | 0.702 |
| (−0.188, 0.5, 0.062) | −0.748 | −0.689 | −0.497 | −0.357 | −0.336 | 0.005 | 0.370 | 0.655 |
| (0, 0, 0.125) | −0.284 | −0.272 | 0.005 | 0.239 | 0.349 | 0.443 | 0.541 | 0.863 |
| (−0.312, 0, 0.125) | −1.014 | −0.791 | −0.701 | −0.581 | −0.352 | 0.005 | 0.467 | 0.806 |
| (0, 0, 0.188) | −0.268 | −0.250 | 0.005 | 0.268 | 0.351 | 0.438 | 0.566 | 0.828 |
| (0.125, 0.125, 0.375) | −0.427 | −0.290 | −0.169 | −0.053 | −0.005 | 0.546 | 0.768 | 0.860 |
| (0, −0.125, 0.438) | −0.295 | −0.252 | −0.005 | 0.331 | 0.458 | 0.507 | 0.685 | 0.696 |
| (0.125, −0.375, 0.062) | −0.589 | −0.351 | −0.279 | −0.201 | 0.006 | 0.290 | 0.667 | 0.724 |
| (0.125, 0.5, 0.125) | −0.635 | −0.462 | −0.320 | −0.293 | −0.006 | 0.338 | 0.559 | 0.734 |
| (0, 0.125, 0.438) | −0.276 | −0.253 | 0.006 | 0.357 | 0.412 | 0.547 | 0.700 | 0.707 |
| (0.125, 0, 0.125) | −0.339 | −0.256 | −0.043 | 0.007 | 0.124 | 0.623 | 0.736 | 0.958 |
| (0, 0.375, 0.125) | −0.439 | −0.319 | −0.140 | 0.007 | 0.548 | 0.656 | 0.753 | 0.895 |
| (0.062, −0.375, 0.25) | −0.421 | −0.337 | −0.173 | −0.007 | 0.221 | 0.517 | 0.614 | 0.841 |
| (0.125, −0.125, 0.375) | −0.431 | −0.332 | −0.099 | −0.042 | 0.007 | 0.547 | 0.756 | 0.854 |
| (0.125, 0.375, 0) | −0.677 | −0.447 | −0.354 | −0.264 | 0.008 | 0.309 | 0.710 | 0.790 |
| (0.125, 0.375, 0.125) | −0.677 | −0.475 | −0.383 | −0.306 | −0.008 | 0.293 | 0.702 | 0.783 |
| (0.125, −0.375, 0.125) | −0.557 | −0.334 | −0.258 | −0.190 | −0.008 | 0.281 | 0.639 | 0.706 |
| (0, −0.125, 0.188) | −0.353 | −0.281 | −0.008 | 0.149 | 0.477 | 0.565 | 0.581 | 0.701 |
| (0.125, −0.125, 0.125) | −0.358 | −0.211 | −0.086 | 0.009 | 0.120 | 0.546 | 0.634 | 0.930 |
| (0.125, −0.25, 0.312) | −0.461 | −0.306 | −0.192 | −0.080 | 0.009 | 0.334 | 0.612 | 0.858 |
| (0.125, 0, 0.438) | −0.391 | −0.331 | −0.102 | −0.044 | 0.009 | 0.573 | 0.853 | 0.999 |
| (0.125, 0.25, 0.062) | −0.500 | −0.431 | −0.318 | −0.134 | 0.010 | 0.382 | 0.712 | 0.862 |
| (0, 0, 0.062) | −0.318 | −0.274 | 0.011 | 0.216 | 0.351 | 0.444 | 0.525 | 0.865 |
| (0.062, 0.25, 0.312) | −0.434 | −0.325 | −0.051 | 0.011 | 0.283 | 0.591 | 0.721 | 0.773 |
| (−0.125, 0.375, 0.062) | −0.655 | −0.414 | −0.331 | −0.240 | 0.012 | 0.309 | 0.700 | 0.777 |
| (0.125, 0.25, 0.188) | −0.527 | −0.404 | −0.359 | −0.150 | −0.012 | 0.376 | 0.694 | 0.876 |
| (0.062, 0.25, 0.25) | −0.438 | −0.318 | −0.057 | −0.012 | 0.278 | 0.614 | 0.722 | 0.767 |
| (0.125, −0.125, 0.25) | −0.385 | −0.236 | −0.110 | −0.012 | 0.054 | 0.550 | 0.698 | 0.887 |
| (−0.125, 0.375, 0) | −0.623 | −0.379 | −0.305 | −0.219 | 0.013 | 0.301 | 0.686 | 0.751 |
| (0.125, 0.5, 0.062) | −0.649 | −0.470 | −0.314 | −0.292 | 0.013 | 0.343 | 0.571 | 0.767 |
| (0.062, 0.5, 0.188) | −0.580 | −0.338 | −0.215 | −0.013 | 0.265 | 0.627 | 0.731 | 0.863 |
| (0, 0, 0) | −0.327 | −0.275 | 0.014 | 0.207 | 0.353 | 0.443 | 0.519 | 0.863 |
| (0, 0.375, 0.062) | −0.451 | −0.323 | −0.186 | −0.014 | 0.509 | 0.651 | 0.733 | 0.885 |
| (0.5, −0.125, 0.062) | −1.114 | −1.051 | −0.725 | −0.640 | −0.434 | −0.300 | 0.014 | 0.320 |
| (0.125, 0, 0.188) | −0.345 | −0.227 | −0.092 | −0.014 | 0.088 | 0.613 | 0.781 | 0.961 |
| (0.125, 0, 0.375) | −0.384 | −0.291 | −0.110 | −0.045 | 0.014 | 0.577 | 0.851 | 0.991 |
| (0.125, 0.25, 0.438) | −0.482 | −0.390 | −0.221 | −0.123 | −0.014 | 0.342 | 0.649 | 0.865 |
| (0, 0, 0.25) | −0.265 | −0.234 | 0.015 | 0.293 | 0.363 | 0.428 | 0.597 | 0.784 |
| (0, −0.125, 0.312) | −0.332 | −0.262 | 0.015 | 0.232 | 0.453 | 0.542 | 0.633 | 0.697 |
| (0.375, 0.375, 0) | −1.104 | −0.765 | −0.739 | −0.401 | −0.279 | −0.016 | 0.528 | 0.669 |
| (0.188, 0.5, 0) | −0.724 | −0.674 | −0.502 | −0.353 | −0.346 | −0.016 | 0.364 | 0.666 |
| (−0.125, 0.125, 0.062) | −0.379 | −0.298 | −0.070 | 0.016 | 0.146 | 0.544 | 0.662 | 0.916 |
| (0.062, −0.125, 0.188) | −0.290 | −0.204 | −0.016 | 0.132 | 0.300 | 0.356 | 0.717 | 0.819 |
| (0, −0.125, 0.25) | −0.357 | −0.271 | 0.016 | 0.179 | 0.466 | 0.554 | 0.605 | 0.697 |
| (0.375, 0.375, 0.312) | −1.139 | −0.916 | −0.839 | −0.565 | −0.473 | 0.016 | 0.511 | 0.722 |
| (0.5, 0, 0) | −1.091 | −1.045 | −0.875 | −0.631 | −0.398 | −0.322 | −0.017 | 0.025 |
| (0.5, 0.125, 0) | −1.112 | −1.033 | −0.725 | −0.614 | −0.448 | −0.302 | 0.017 | 0.261 |
| (−0.312, 0, 0.062) | −0.968 | −0.800 | −0.695 | −0.571 | −0.350 | 0.017 | 0.469 | 0.789 |
| (0.125, 0.375, 0.188) | −0.667 | −0.478 | −0.379 | −0.318 | −0.017 | 0.282 | 0.680 | 0.778 |
| (0.125, 0.25, 0.25) | −0.536 | −0.377 | −0.351 | −0.153 | −0.018 | 0.367 | 0.681 | 0.880 |
| (0.125, −0.125, 0.062) | −0.359 | −0.245 | −0.059 | 0.019 | 0.141 | 0.542 | 0.624 | 0.933 |
| (0.375, 0.375, 0.125) | −1.108 | −0.800 | −0.721 | −0.478 | −0.361 | 0.019 | 0.520 | 0.707 |
| (0.062, 0.5, 0.125) | −0.537 | −0.332 | −0.258 | −0.019 | 0.233 | 0.655 | 0.753 | 0.855 |
| (0.312, −0.125, 0.312) | −0.999 | −0.924 | −0.669 | −0.398 | −0.320 | −0.019 | 0.523 | 0.710 |
| (0, 0.125, 0.375) | −0.266 | −0.258 | 0.019 | 0.336 | 0.388 | 0.568 | 0.700 | 0.717 |
| (0.125, 0.25, 0.375) | −0.515 | −0.393 | −0.254 | −0.142 | −0.019 | 0.349 | 0.661 | 0.872 |
| (0.062, 0.125, 0.438) | −0.284 | −0.173 | −0.019 | 0.116 | 0.205 | 0.463 | 0.729 | 0.845 |
| (0, −0.25, 0.125) | −0.342 | −0.277 | −0.140 | 0.020 | 0.416 | 0.632 | 0.644 | 0.815 |
| (0.125, 0.125, 0.25) | −0.409 | −0.292 | −0.203 | −0.050 | 0.020 | 0.545 | 0.763 | 0.884 |
| (0.438, 0, 0.062) | −1.116 | −1.048 | −0.722 | −0.584 | −0.397 | −0.317 | −0.021 | 0.265 |
| (0.062, −0.375, 0.062) | −0.421 | −0.366 | −0.224 | −0.021 | 0.141 | 0.591 | 0.674 | 0.812 |
| (0, −0.25, 0.062) | −0.358 | −0.265 | −0.192 | 0.021 | 0.450 | 0.632 | 0.645 | 0.825 |
| (0.312, −0.125, 0.25) | −0.992 | −0.918 | −0.736 | −0.418 | −0.330 | −0.021 | 0.524 | 0.672 |
| (0.125, 0.25, 0.312) | −0.534 | −0.386 | −0.300 | −0.151 | −0.021 | 0.358 | 0.670 | 0.878 |
| (0.125, 0.125, 0.062) | −0.406 | −0.336 | −0.116 | −0.022 | 0.106 | 0.546 | 0.733 | 0.895 |
| (0, 0.125, 0.312) | −0.264 | −0.257 | 0.022 | 0.295 | 0.383 | 0.576 | 0.679 | 0.742 |
| (0.062, 0.125, 0.375) | −0.299 | −0.165 | −0.022 | 0.096 | 0.212 | 0.507 | 0.729 | 0.833 |
| (0.062, 0.375, 0.438) | −0.537 | −0.386 | −0.123 | −0.022 | 0.391 | 0.577 | 0.620 | 0.837 |
| (0.062, −0.375, 0.438) | −0.488 | −0.357 | −0.159 | −0.022 | 0.374 | 0.547 | 0.613 | 0.847 |
| (−0.125, 0.125, 0) | −0.367 | −0.275 | −0.056 | 0.023 | 0.150 | 0.541 | 0.634 | 0.927 |
| (0.125, 0.25, 0) | −0.491 | −0.400 | −0.286 | −0.119 | 0.023 | 0.378 | 0.703 | 0.856 |
| (0.125, −0.25, 0.25) | −0.466 | −0.257 | −0.185 | −0.066 | 0.023 | 0.333 | 0.590 | 0.862 |
| (0.062, 0.5, 0.25) | −0.563 | −0.352 | −0.172 | −0.024 | 0.308 | 0.605 | 0.706 | 0.843 |
| (0.125, −0.125, 0.312) | −0.409 | −0.296 | −0.096 | −0.026 | 0.024 | 0.549 | 0.732 | 0.866 |
| (0.062, −0.125, 0.438) | −0.281 | −0.180 | −0.025 | 0.136 | 0.215 | 0.421 | 0.727 | 0.856 |
| (0, 0.25, 0) | −0.344 | −0.286 | −0.198 | 0.026 | 0.479 | 0.640 | 0.654 | 0.839 |
| (0.125, 0.5, 0) | −0.653 | −0.480 | −0.313 | −0.286 | 0.026 | 0.347 | 0.579 | 0.790 |
| (0.375, −0.375, 0.188) | −1.078 | −1.003 | −0.820 | −0.659 | −0.467 | −0.026 | 0.546 | 0.725 |
| (0.062, −0.375, 0.125) | −0.453 | −0.338 | −0.215 | 0.027 | 0.117 | 0.565 | 0.646 | 0.819 |
| (0.062, −0.375, 0.188) | −0.446 | −0.328 | −0.196 | 0.027 | 0.151 | 0.537 | 0.626 | 0.830 |
| (0.375, 0.375, 0.25) | −1.126 | −0.876 | −0.799 | −0.518 | −0.463 | 0.027 | 0.506 | 0.724 |
| (0, 0.375, 0) | −0.451 | −0.329 | −0.211 | −0.028 | 0.457 | 0.664 | 0.718 | 0.877 |
| (0, −0.375, 0.062) | −0.437 | −0.320 | −0.209 | −0.028 | 0.399 | 0.681 | 0.709 | 0.873 |
| (0.062, −0.25, 0.062) | −0.374 | −0.298 | −0.094 | −0.028 | 0.179 | 0.470 | 0.650 | 0.770 |
| (0.5, −0.125, 0.125) | −1.121 | −1.066 | −0.705 | −0.660 | −0.422 | −0.311 | 0.028 | 0.350 |
| (0.062, 0, 0.188) | −0.321 | −0.180 | 0.028 | 0.162 | 0.353 | 0.514 | 0.703 | 0.831 |
| (0.375, 0.375, 0.188) | −1.113 | −0.836 | −0.750 | −0.499 | −0.417 | 0.028 | 0.511 | 0.721 |
| (0.125, 0.5, 0.188) | −0.600 | −0.460 | −0.338 | −0.282 | −0.028 | 0.334 | 0.545 | 0.700 |
| (0.125, −0.375, 0.188) | −0.528 | −0.328 | −0.250 | −0.185 | −0.028 | 0.275 | 0.611 | 0.700 |
| (0.062, 0, 0.25) | −0.305 | −0.195 | 0.028 | 0.159 | 0.319 | 0.516 | 0.703 | 0.838 |
| (0.062, 0.125, 0.312) | −0.318 | −0.160 | −0.028 | 0.075 | 0.235 | 0.548 | 0.725 | 0.819 |
| (0.312, 0.125, 0.312) | −0.997 | −0.899 | −0.627 | −0.365 | −0.319 | −0.028 | 0.519 | 0.744 |
| (0.062, −0.375, 0.375) | −0.445 | −0.334 | −0.176 | −0.028 | 0.340 | 0.523 | 0.610 | 0.852 |
| (0.125, 0, 0) | −0.348 | −0.272 | 0.029 | 0.042 | 0.180 | 0.636 | 0.659 | 0.956 |
| (0.062, −0.25, 0.125) | −0.353 | −0.303 | −0.080 | 0.029 | 0.154 | 0.429 | 0.641 | 0.787 |
| (0.062, 0.125, 0.188) | −0.329 | −0.174 | −0.029 | 0.042 | 0.289 | 0.590 | 0.712 | 0.792 |
| (0.125, 0.375, 0.25) | −0.644 | −0.483 | −0.367 | −0.312 | −0.029 | 0.273 | 0.654 | 0.771 |
| (0.062, −0.375, 0.312) | −0.417 | −0.337 | −0.169 | −0.029 | 0.287 | 0.512 | 0.609 | 0.850 |
| (0.062, 0.375, 0.375) | −0.571 | −0.399 | −0.091 | −0.029 | 0.395 | 0.593 | 0.644 | 0.823 |
| (0.062, 0, 0) | −0.378 | −0.051 | 0.030 | 0.103 | 0.416 | 0.493 | 0.693 | 0.818 |
| (0.062, 0, 0.125) | −0.344 | −0.144 | 0.030 | 0.151 | 0.382 | 0.508 | 0.701 | 0.823 |
| (0.438, 0, 0.125) | −1.141 | −1.065 | −0.690 | −0.581 | −0.360 | −0.287 | −0.030 | 0.315 |
| (0.062, 0.125, 0.125) | −0.322 | −0.181 | −0.030 | 0.034 | 0.311 | 0.580 | 0.707 | 0.783 |
| (0.125, 0, 0.312) | −0.374 | −0.225 | −0.134 | −0.043 | 0.030 | 0.588 | 0.843 | 0.976 |

For the density VASP printed:

```
       N       E                     dE             d eps       ncg     rms          rms(c)
DAV:   1    -0.120023858740E+04   -0.12002E+04   -0.62341E+00 33675   0.175E+01    0.255E+00
DAV:   2    -0.120027088090E+04   -0.32294E-01   -0.94189E-01 41190   0.109E+01    0.169E+00
DAV:   3    -0.120028057663E+04   -0.96957E-02   -0.34616E-01 44325   0.490E+00    0.135E+00
DAV:   4    -0.120029306843E+04   -0.12492E-01   -0.12013E-01 46020   0.242E+00    0.721E-01
DAV:   5    -0.120029709116E+04   -0.40227E-02   -0.28197E-02 40110   0.168E+00    0.227E-01
DAV:   6    -0.120029661577E+04    0.47539E-03   -0.92964E-03 38580   0.101E+00    0.863E-02
DAV:   7    -0.120029694184E+04   -0.32607E-03   -0.30033E-03 40845   0.416E-01    0.590E-02
DAV:   8    -0.120029701430E+04   -0.72457E-04   -0.73518E-04 32595   0.211E-01    0.282E-02
DAV:   9    -0.120029703371E+04   -0.19408E-04   -0.86172E-05 19170   0.124E-01    0.882E-03
DAV:  10    -0.120029703706E+04   -0.33525E-05   -0.43990E-05 18090   0.103E-01
   1 F= -.12002970E+04 E0= -.12002791E+04  d E =-.358894E-01
```

### The Fermi surface

Counting the electrons on the fine mesh at 300 K puts the Fermi level +24 meV from VASP's. The sheets are:

| Band | Share of the zone filled | States per eV and cell | Speed (10⁶ m/s) | Width (eV) |
| --- | --- | --- | --- | --- |
| 176 | 0.977 | 1.03 | 0.20 | 0.98 |
| 177 | 0.863 | 1.59 | 0.35 | 1.07 |
| 178 | 0.748 | 1.13 | 0.42 | 1.26 |
| 179 | 0.387 | 1.27 | 0.83 | 1.28 |
| 180 | 0.024 | 0.449 | 0.43 | 0.98 |

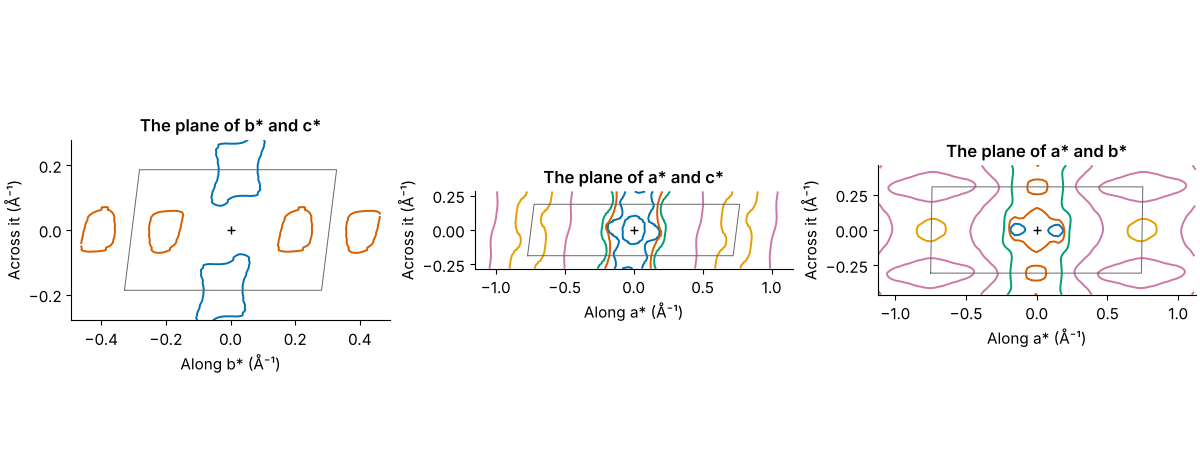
The Fermi surface of Er3Bi8Sb (F1), cut by three planes through Γ, which the cross marks. The grey outline is one cell of the reciprocal lattice, whose a*, b* and c* lie along the Cartesian directions (0.13, 0.99, 0.02), (0.00, 0.00, 1.00) and (0.99, 0.00, 0.12). Colours tell the bands apart.

### Conduction

With one time τ between collisions, σ/τ = e² ∑ vv (−∂f/∂E) over a unit volume. At 300 K, in 10¹⁹ S/(m s), it is:

```
    1.718     0.000    -1.783
    0.000    13.693     0.000
   -1.783     0.000    14.879
```

Each principal value gives a plasma energy ħ√(σ/τε₀). With one free path λ instead, σ/λ is the same sum with each term over its speed. In 10¹⁴ S/m² it is:

```
    0.451     0.000    -0.207
    0.000     2.643     0.000
   -0.207     0.000     2.037
```

5 bands cross the Fermi level, with 0.23 states per eV and atom and a root mean square speed of 0.50×10⁶ m/s. The unscreened plasma energies along the principal axes are 0.85, 2.6 and 2.7 eV. The product of the resistivity and the free path is 58×10⁻¹⁶ Ω m², the inverse of the mean σ/λ, which is for grains side by side.

| T (K) | Fermi level (meV) | States per eV and atom | σ/τ (S/(m s)) | σ/τ on the coarser mesh | S (μV/K) | S on the coarser mesh |
| --- | --- | --- | --- | --- | --- | --- |
| 300 | +24 | 0.229 | 1.01×10²⁰ | 8.60×10¹⁹ | −3.1 | −3.1 |
| 600 | +32 | 0.224 | 1.01×10²⁰ | 8.54×10¹⁹ | −5.4 | −5.8 |
| 900 | +42 | 0.230 | 1.02×10²⁰ | 8.45×10¹⁹ | −6.8 | −6.3 |

### Limits

Two bands touch within 0.1 eV of the Fermi level. The Fourier series rounds that crossing, which tends to make the density of states too high and the speeds too low. Spin–orbit coupling, which is strong on Bi, may split bands and reshape the sheets. A mesh twice as coarse, on the same density, changes the mean σ/τ by 15%, and a Fourier series smooths the places where bands cross. Spin–orbit coupling is left out. The time between collisions wasn't calculated, since that needs the coupling to phonons, so no resistivity is predicted. One time for all carriers often gives a metal's Seebeck coefficient the wrong sign.
